# The vibrations of SmMgScInF11

The nominal charges in SmMgScInF11 are Sm +3, Mg +2, Sc +3, In +3 and F -1. These are the harmonic vibrations of its low states, in a learned interatomic potential.

## S1, at 0.0 meV/atom

Harmonic phonons, in a supercell of 120 atoms: the mean frequency is 8.53 THz and the highest 18.84 THz.
At the few wave vectors tested for instability, no mode lies below 0.3i THz.
The zero-point energy is 52.9 meV/atom. The vibrational free energy is 18.3 meV/atom at 300 K and -220.5 at 900 K, with entropies of 2.85 and 5.91 k per atom.

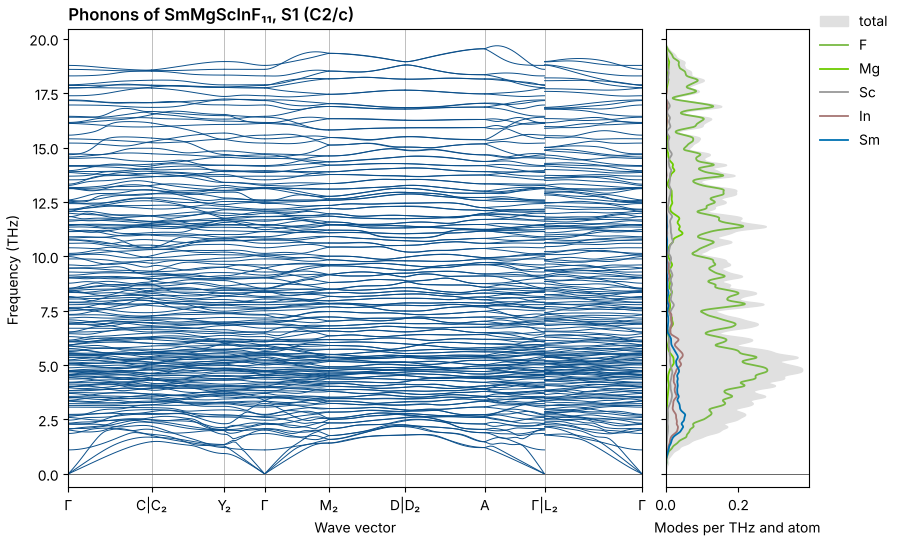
The phonon dispersion of S1, the lowest state, and its density of states by element, from finite displacements in a supercell of 960 atoms in the learned potential, with no splitting of longitudinal and transverse optical modes at Γ. No branch is imaginary. The top tenth of the frequency range, which ends near 19.7 THz, is 79% F by kinetic energy, and the lowest 15% of the modes are 58% F and 21% Sm.

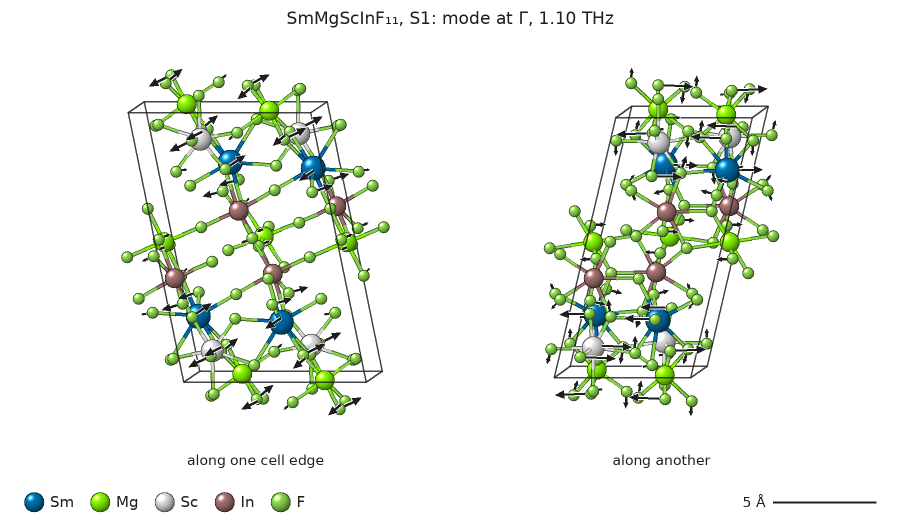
The lowest optical mode at Γ, in S1: 1.10 THz (37 cm⁻¹). By kinetic energy it is 92% F. The arrows give the atoms' displacements, much enlarged and seen along two edges of the cell. Those under 15% of the largest are left out.

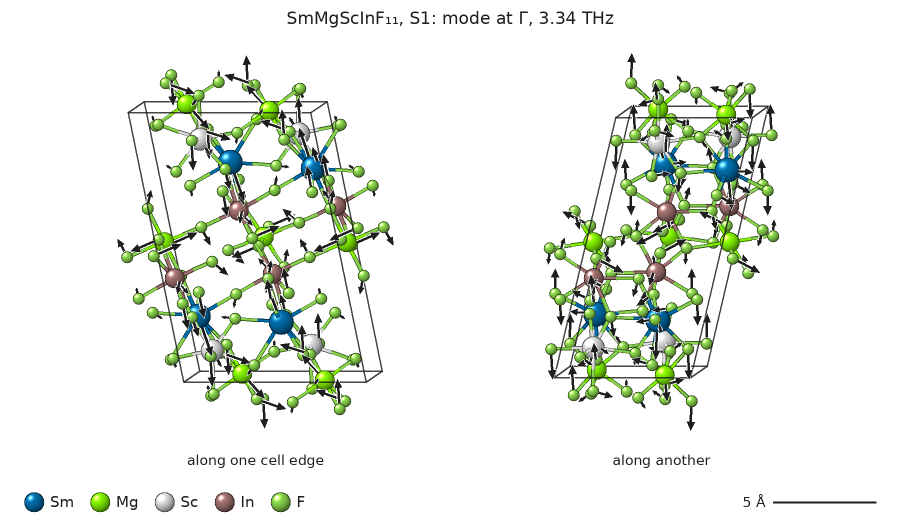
The mode at Γ in which Sm carries most of the motion, in S1: 3.34 THz (111 cm⁻¹). By kinetic energy it is 56% Sm and 33% F. The arrows give the atoms' displacements, much enlarged and seen along two edges of the cell. Those under 15% of the largest are left out.

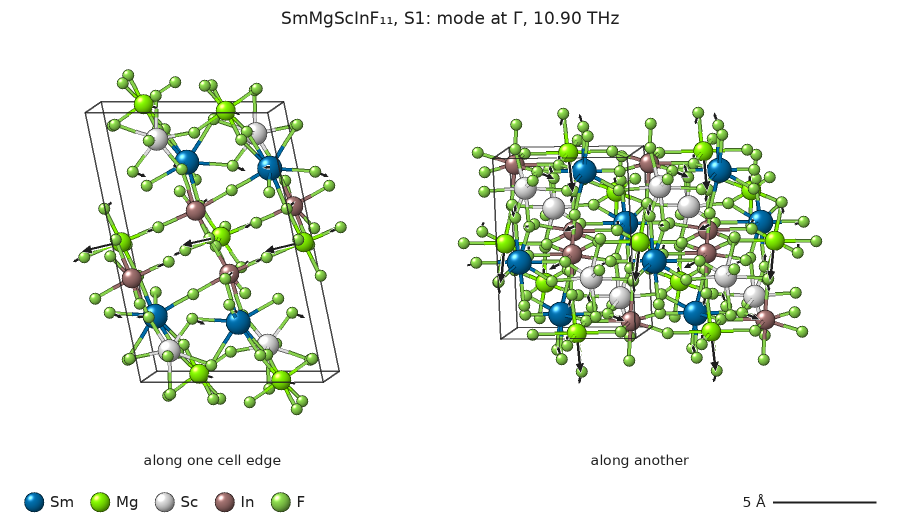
The mode at Γ in which Mg carries most of the motion, in S1: 10.90 THz (364 cm⁻¹). By kinetic energy it is 54% Mg and 35% F. The arrows give the atoms' displacements, much enlarged and seen along two edges of the cell. Those under 15% of the largest are left out.

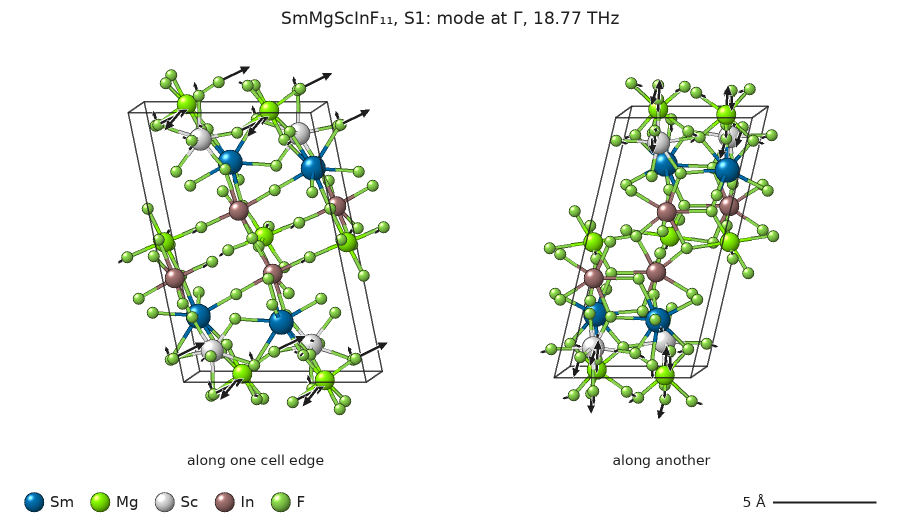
The highest mode at Γ, in S1: 18.77 THz (626 cm⁻¹). By kinetic energy it is 70% F and 24% Mg. The arrows give the atoms' displacements, much enlarged and seen along two edges of the cell. Those under 15% of the largest are left out.

## S19, at +1.6 meV/atom

Harmonic phonons, in a supercell of 90 atoms: the mean frequency is 8.38 THz and the highest 20.19 THz.
This small supercell only interpolates most wave vectors, so imaginary modes in it are weak evidence of instability. They came out at q = (0.5, 0, 0.5), 1.64i THz (its cell is too large to follow); q = (0.5, 0, 0), 1.58i THz (its cell is too large to follow); q = (0, 0.5, 0), 1.08i THz (its cell is too large to follow); q = (0, 0.5, 0.5), 0.91i THz (its cell is too large to follow).
On the mesh, 0.6% of the modes came out below 0.3i THz. Imaginary modes count as real in what follows.
The zero-point energy is 52.1 meV/atom. The vibrational free energy is 15.2 meV/atom at 300 K and -229.8 at 900 K, with entropies of 2.97 and 6.03 k per atom.

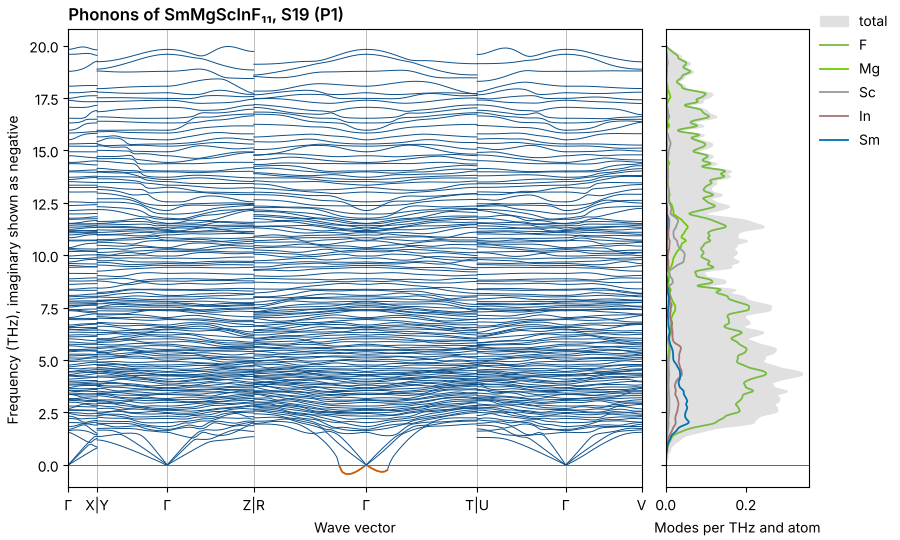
The phonon dispersion of S19, at +1.6 meV/atom, and its density of states by element, from finite displacements in a supercell of 1440 atoms in the learned potential, with no splitting of longitudinal and transverse optical modes at Γ. A branch dips to 0.44i THz, but only where it is interpolated: at the wave vectors that the supercell holds, none is imaginary. The search's smaller supercell had given 1.64i THz at q = (0.5, 0, 0.5), which this one doesn't bear out. The top tenth of the frequency range, which ends near 20.0 THz, is 86% F by kinetic energy, and the lowest 15% of the modes are 62% F and 21% Sm.

## S62, at +3.4 meV/atom

Harmonic phonons, in a supercell of 60 atoms: the mean frequency is 8.36 THz and the highest 18.86 THz.
This small supercell only interpolates most wave vectors, so imaginary modes in it are weak evidence of instability. They came out at q = (0.5, 0, 0), 3.03i THz; q = (0.5, 0, 0.5), 3.00i THz.
The zero-point energy is 51.8 meV/atom. The vibrational free energy is 14.8 meV/atom at 300 K and -230.4 at 900 K, with entropies of 2.97 and 6.04 k per atom.

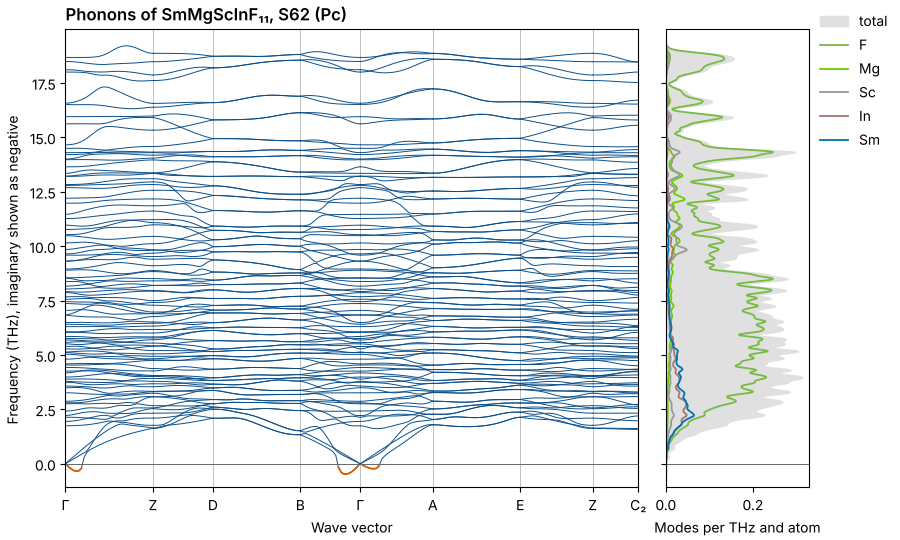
The phonon dispersion of S62, at +3.4 meV/atom, and its density of states by element, from finite displacements in a supercell of 480 atoms in the learned potential, with no splitting of longitudinal and transverse optical modes at Γ. A branch dips to 0.47i THz, but only where it is interpolated: at the wave vectors that the supercell holds, none is imaginary. The search's smaller supercell had given 3.03i THz at q = (0.5, 0, 0), which this one doesn't bear out. The top tenth of the frequency range, which ends near 19.2 THz, is 87% F by kinetic energy, and the lowest 15% of the modes are 52% F, 22% Sm and 18% In.
